# The orderings of Ca5Mg4H14S2 on framework F1

The nominal charges in Ca5Mg4H14S2 are Ca +2, Mg +2, H -1 and S -2. This lists ways in which its elements can be arranged on one framework, each relaxed, atoms and cell together. These energies come from a learned interatomic potential, not from DFT, and are for static structures at zero pressure.

Framework F1 was taken from state S1. In its cell of 50 atoms, Mg and Ca share sites, which gives 43758 arrangements. With the shared sites taken as alike it has space group P1, and 1 symmetry operations map the cell on itself. 1680 distinct ones were relaxed. A lattice cluster expansion proposed most of them, by importance sampling, but every energy is the potential's own. In 263 the atoms left the framework as they relaxed.

The mean cell, in Å and degrees: a 7.197, b 9.253, c 10.069, α 77.3, β 79.1, γ 78.3
Its other atoms, in fractional coordinates:
H 0.631 0.652 0.469
H 0.923 0.769 0.429
H 0.877 0.195 0.252
H 0.605 0.737 0.741
H 0.358 0.907 0.597
H 0.744 0.426 0.330
H 0.471 0.415 0.620
H 0.272 0.176 0.645
H 0.737 0.488 0.679
H 0.104 0.111 0.461
H 0.802 0.194 0.635
H 0.010 0.648 0.181
H 0.170 0.182 0.054
H 0.116 0.940 0.262
H 0.112 0.456 0.683
H 0.264 0.644 0.478
H 0.363 0.187 0.238
H 0.116 0.719 0.739
H 0.854 0.923 0.610
H 0.359 0.405 0.327
H 0.013 0.458 0.443
H 0.585 0.114 0.465
H 0.973 0.177 0.852
H 0.459 0.885 0.271
H 0.474 0.177 0.847
H 0.512 0.651 0.180
H 0.670 0.182 0.059
H 0.766 0.949 0.251
S 0.266 0.890 0.948
S 0.866 0.464 0.988
S 0.771 0.898 0.938
S 0.365 0.470 0.973
The shared sites:
1 0.891 0.001 0.402
2 0.950 0.056 0.064
3 0.760 0.390 0.511
4 0.567 0.680 0.964
5 0.092 0.343 0.198
6 0.413 0.655 0.642
7 0.726 0.719 0.280
8 0.049 0.012 0.709
9 0.692 0.313 0.844
10 0.382 0.027 0.410
11 0.450 0.046 0.076
12 0.266 0.387 0.516
13 0.064 0.681 0.962
14 0.601 0.335 0.200
15 0.908 0.661 0.631
16 0.222 0.718 0.275
17 0.558 0.005 0.715
18 0.189 0.313 0.848

Each line gives the elements on the shared sites in that order, the space group before relaxing if it isn't P1, the number of arrangements that symmetry makes the same as this one, the relaxed volume in Å³/atom, and the energy in meV per atom above the lowest state of Ca5Mg4H14S2 that the search found. These are the 100 lowest of the 1680, in no order.

Mg Ca Ca Mg Ca Ca Ca Ca Mg Mg Ca Mg Mg Ca Ca Mg Ca Mg, ×1, 12.22, +19.2
Mg Ca Mg Mg Ca Ca Mg Ca Ca Ca Mg Mg Mg Ca Ca Ca Ca Mg, ×1, 12.28, +10.0
Mg Ca Mg Mg Ca Ca Ca Ca Mg Ca Mg Mg Mg Ca Ca Mg Ca Ca, ×1, 12.25, +10.4
Mg Ca Ca Mg Ca Ca Ca Ca Mg Mg Mg Mg Mg Ca Mg Ca Ca Ca, ×1, 12.20, +18.4
Mg Ca Mg Mg Ca Mg Ca Ca Mg Mg Ca Mg Mg Ca Ca Ca Ca Ca, ×1, 12.28, +17.9
Ca Mg Mg Mg Ca Ca Ca Ca Mg Mg Ca Mg Mg Ca Mg Ca Ca Ca, ×1, 12.20, +20.0
Mg Ca Mg Mg Ca Ca Ca Ca Mg Mg Ca Ca Mg Ca Ca Mg Ca Mg, ×1, 12.30, +18.6
Mg Mg Mg Mg Ca Ca Ca Ca Ca Mg Ca Mg Mg Ca Mg Ca Ca Ca, ×1, 12.32, +10.2
Mg Ca Mg Mg Ca Ca Ca Ca Ca Mg Ca Mg Mg Mg Ca Mg Ca Ca, ×1, 12.46, +16.6
Mg Mg Mg Mg Ca Ca Ca Ca Ca Mg Ca Mg Ca Ca Ca Mg Ca Mg, ×1, 12.39, +18.3
Mg Mg Ca Mg Ca Mg Ca Ca Ca Mg Mg Mg Mg Ca Ca Ca Ca Ca, ×1, 12.20, +18.3
Mg Ca Mg Mg Ca Ca Ca Ca Mg Mg Mg Mg Mg Ca Ca Ca Ca Ca, ×1, 12.17, +11.3
Mg Ca Mg Ca Ca Ca Ca Ca Mg Mg Ca Mg Mg Ca Ca Mg Ca Mg, ×1, 12.40, +14.5
Ca Mg Mg Mg Ca Ca Ca Ca Mg Ca Mg Mg Mg Ca Ca Ca Ca Mg, ×1, 12.04, +18.8
Mg Mg Mg Mg Ca Ca Ca Ca Ca Ca Mg Mg Mg Ca Ca Ca Ca Mg, ×1, 12.24, +13.4
Mg Ca Mg Mg Ca Ca Ca Ca Ca Ca Mg Mg Mg Ca Mg Ca Ca Mg, ×1, 12.25, +16.6
Mg Ca Mg Mg Ca Ca Mg Ca Mg Ca Ca Mg Mg Ca Ca Ca Ca Mg, ×1, 12.22, +17.6
Mg Ca Mg Mg Ca Mg Ca Ca Ca Mg Mg Mg Mg Ca Ca Ca Ca Ca, ×1, 12.31, +9.9
Ca Mg Mg Mg Ca Ca Ca Ca Ca Mg Ca Mg Mg Ca Ca Mg Ca Mg, ×1, 12.27, +13.0
Mg Mg Mg Ca Ca Ca Ca Ca Mg Mg Mg Mg Mg Ca Ca Ca Ca Ca, ×1, 12.29, +18.0
Mg Mg Mg Mg Ca Ca Mg Ca Ca Mg Ca Mg Mg Ca Ca Ca Ca Ca, ×1, 12.33, +14.9
Mg Ca Mg Mg Ca Ca Ca Ca Ca Mg Mg Ca Mg Ca Ca Mg Ca Mg, ×1, 12.20, +18.6
Mg Mg Mg Mg Ca Ca Ca Ca Mg Mg Ca Mg Ca Ca Mg Ca Ca Ca, ×1, 12.46, +18.9
Mg Mg Mg Mg Ca Ca Ca Ca Mg Mg Mg Ca Mg Ca Ca Ca Ca Ca, ×1, 12.32, +17.0
Mg Ca Ca Mg Ca Ca Ca Ca Mg Mg Ca Mg Mg Mg Ca Ca Ca Mg, ×1, 12.23, +19.6
Mg Mg Ca Mg Ca Ca Ca Ca Mg Mg Mg Mg Mg Ca Ca Ca Ca Ca, ×1, 12.10, +11.7
Mg Mg Mg Mg Ca Ca Ca Ca Mg Ca Ca Mg Mg Ca Ca Ca Ca Mg, ×1, 12.21, +13.3
Mg Ca Mg Mg Ca Ca Ca Ca Ca Mg Ca Mg Mg Ca Ca Mg Ca Mg, ×1, 12.29, +9.4
Mg Ca Ca Mg Ca Ca Mg Ca Mg Ca Mg Mg Mg Ca Ca Ca Ca Mg, ×1, 12.26, +17.5
Ca Ca Mg Mg Ca Ca Ca Ca Mg Mg Ca Mg Mg Ca Ca Mg Ca Mg, ×1, 12.32, +11.5
Mg Ca Mg Mg Ca Ca Ca Ca Mg Mg Ca Ca Mg Mg Ca Mg Ca Ca, ×1, 12.48, +19.5
Mg Ca Mg Mg Ca Ca Mg Ca Mg Mg Ca Mg Mg Ca Ca Ca Ca Ca, ×1, 12.30, +11.7
Mg Mg Ca Mg Ca Ca Ca Ca Mg Mg Ca Mg Mg Ca Mg Ca Ca Ca, ×1, 12.32, +16.1
Mg Mg Mg Mg Ca Ca Ca Ca Mg Mg Mg Mg Ca Ca Ca Ca Ca Ca, ×1, 12.30, +11.5
Ca Ca Mg Mg Ca Ca Ca Ca Mg Mg Ca Mg Mg Ca Ca Ca Mg Mg, ×1, 12.45, +19.8
Mg Ca Mg Mg Ca Ca Ca Ca Ca Mg Ca Mg Mg Ca Ca Ca Mg Mg, ×1, 12.38, +18.4
Mg Mg Mg Mg Ca Ca Ca Ca Mg Mg Ca Mg Mg Ca Ca Ca Ca Ca, ×1, 12.22, +5.8
Mg Ca Mg Mg Ca Ca Ca Ca Ca Mg Ca Ca Mg Ca Mg Mg Ca Mg, ×1, 12.38, +18.9
Ca Mg Mg Mg Ca Ca Ca Ca Mg Mg Ca Ca Mg Ca Ca Mg Ca Mg, ×1, 12.26, +17.7
Mg Ca Mg Mg Ca Ca Ca Ca Mg Mg Ca Mg Mg Ca Mg Ca Ca Ca, ×1, 12.29, +19.1
Mg Mg Mg Mg Ca Ca Ca Ca Ca Mg Ca Ca Mg Ca Ca Mg Ca Mg, ×1, 12.34, +14.6
Mg Mg Mg Mg Ca Ca Mg Ca Mg Mg Ca Ca Mg Ca Ca Ca Ca Ca, ×1, 12.37, +17.3
Mg Ca Mg Mg Ca Ca Ca Ca Mg Mg Ca Mg Ca Ca Ca Mg Ca Mg, ×1, 12.43, +14.2
Mg Mg Ca Mg Ca Ca Ca Ca Ca Mg Ca Mg Mg Ca Ca Mg Ca Mg, ×1, 12.28, +19.6
Ca Mg Mg Mg Ca Mg Ca Ca Mg Mg Ca Mg Mg Ca Ca Ca Ca Ca, ×1, 12.28, +19.8
Mg Mg Mg Mg Ca Ca Ca Ca Ca Ca Mg Mg Mg Ca Ca Ca Mg Ca, ×1, 12.23, +19.6
Mg Ca Mg Mg Ca Ca Ca Ca Mg Ca Mg Mg Mg Ca Ca Ca Ca Mg, ×1, 12.05, +9.0
Ca Mg Mg Mg Ca Ca Ca Ca Mg Mg Mg Mg Mg Ca Ca Ca Ca Ca, ×1, 12.22, +13.4
Mg Ca Mg Mg Ca Ca Ca Ca Ca Mg Ca Mg Mg Mg Ca Ca Ca Mg, ×1, 12.31, +16.8
Mg Mg Mg Mg Ca Ca Ca Ca Mg Ca Mg Mg Mg Ca Ca Ca Ca Ca, ×1, 12.27, +13.5
Mg Mg Ca Mg Ca Ca Ca Ca Mg Mg Ca Mg Mg Ca Ca Ca Ca Mg, ×1, 12.19, +14.0
Mg Ca Mg Mg Ca Ca Ca Ca Ca Mg Mg Mg Mg Ca Ca Ca Ca Mg, ×1, 12.17, +11.3
Ca Ca Mg Mg Ca Ca Ca Ca Mg Mg Mg Mg Mg Ca Ca Ca Ca Mg, ×1, 12.19, +15.1
Mg Ca Mg Ca Ca Ca Mg Ca Mg Mg Ca Mg Mg Ca Ca Ca Ca Mg, ×1, 12.40, +14.7
Mg Ca Mg Mg Ca Ca Ca Ca Ca Mg Ca Mg Mg Ca Mg Mg Ca Ca, ×1, 12.47, +12.1
Mg Mg Mg Mg Ca Ca Ca Ca Mg Mg Ca Ca Mg Ca Ca Ca Ca Mg, ×1, 12.24, +9.8
Mg Mg Mg Ca Ca Ca Ca Ca Mg Mg Ca Mg Mg Ca Ca Ca Ca Mg, ×1, 12.28, +15.0
Mg Ca Mg Mg Ca Ca Ca Ca Ca Mg Mg Ca Mg Ca Mg Ca Ca Mg, ×1, 12.18, +17.6
Mg Ca Mg Mg Ca Ca Mg Ca Mg Mg Ca Ca Mg Ca Ca Ca Ca Mg, ×1, 12.28, +20.1
Mg Mg Mg Mg Ca Ca Ca Ca Mg Mg Ca Mg Ca Ca Ca Mg Ca Ca, ×1, 12.40, +14.1
Mg Mg Mg Mg Ca Ca Mg Ca Ca Mg Ca Mg Ca Ca Ca Ca Ca Mg, ×1, 12.35, +19.9
Mg Ca Ca Mg Ca Ca Mg Ca Mg Mg Ca Mg Mg Ca Ca Ca Ca Mg, ×1, 12.30, +16.3
Mg Ca Mg Mg Ca Mg Ca Ca Ca Mg Ca Mg Mg Ca Ca Ca Ca Mg, ×1, 12.30, +15.5
Ca Ca Mg Mg Ca Mg Ca Ca Mg Mg Ca Mg Mg Ca Ca Ca Ca Mg, ×1, 12.36, +16.4
Mg Mg Ca Mg Ca Ca Ca Ca Ca Mg Mg Mg Mg Ca Ca Ca Ca Mg, ×1, 12.15, +13.6
Mg Ca Mg Mg Ca Ca Ca Ca Mg Mg Mg Mg Ca Ca Ca Ca Ca Mg, ×1, 12.27, +17.8
Mg Ca Mg Mg Ca Ca Ca Ca Mg Mg Ca Mg Ca Ca Mg Mg Ca Ca, ×1, 12.54, +19.0
Mg Mg Mg Mg Ca Ca Ca Ca Ca Mg Mg Ca Mg Ca Ca Ca Ca Mg, ×1, 12.07, +11.5
Mg Ca Mg Mg Ca Ca Ca Ca Mg Mg Ca Mg Mg Ca Ca Ca Ca Mg, ×1, 12.20, 0.0
Ca Mg Mg Mg Ca Ca Ca Ca Mg Mg Ca Mg Mg Ca Ca Mg Ca Ca, ×1, 12.27, +10.0
Mg Mg Mg Mg Ca Ca Ca Ca Ca Mg Ca Mg Mg Ca Ca Mg Ca Ca, ×1, 12.32, +12.3
Mg Mg Mg Ca Ca Ca Ca Ca Ca Mg Mg Mg Mg Ca Ca Ca Ca Mg, ×1, 12.29, +17.8
Ca Mg Mg Mg Ca Ca Mg Ca Ca Mg Ca Mg Mg Ca Ca Ca Ca Mg, ×1, 12.25, +10.4
Mg Ca Mg Mg Ca Ca Ca Ca Mg Ca Ca Mg Mg Ca Ca Mg Ca Mg, ×1, 12.27, +17.1
Mg Ca Ca Mg Ca Ca Ca Ca Mg Mg Mg Mg Mg Ca Ca Mg Ca Ca, ×1, 12.36, +15.1
Mg Ca Mg Mg Ca Ca Ca Ca Mg Ca Mg Mg Mg Ca Mg Ca Ca Ca, ×1, 12.36, +15.1
Mg Mg Mg Mg Ca Ca Ca Ca Ca Mg Mg Mg Ca Ca Ca Ca Ca Mg, ×1, 12.30, +18.6
Mg Mg Mg Mg Ca Ca Ca Ca Ca Mg Ca Mg Ca Ca Mg Mg Ca Ca, ×1, 12.52, +18.9
Mg Ca Mg Mg Ca Ca Ca Ca Mg Mg Mg Ca Mg Ca Ca Ca Ca Mg, ×1, 12.15, +17.0
Mg Mg Mg Mg Ca Ca Ca Ca Ca Mg Ca Mg Mg Ca Ca Ca Ca Mg, ×1, 12.21, +7.1
Ca Mg Mg Mg Ca Ca Ca Ca Mg Mg Ca Mg Mg Ca Ca Ca Ca Mg, ×1, 12.24, +9.7
Mg Ca Mg Ca Ca Ca Ca Ca Mg Ca Mg Mg Mg Ca Ca Mg Ca Mg, ×1, 12.35, +18.2
Mg Ca Ca Mg Ca Ca Ca Ca Mg Mg Mg Mg Mg Ca Ca Ca Ca Mg, ×1, 12.17, +17.8
Mg Mg Mg Mg Ca Ca Ca Ca Ca Mg Ca Ca Mg Ca Mg Ca Ca Mg, ×1, 12.31, +18.1
Mg Ca Mg Mg Ca Ca Ca Ca Mg Mg Ca Mg Mg Ca Ca Mg Ca Ca, ×1, 12.30, +8.4
Mg Ca Mg Ca Ca Ca Ca Ca Mg Mg Mg Mg Mg Ca Ca Ca Ca Mg, ×1, 12.26, +18.3
Mg Ca Mg Mg Ca Ca Mg Ca Ca Mg Ca Mg Mg Ca Ca Ca Ca Mg, ×1, 12.29, +7.5
Ca Ca Mg Mg Ca Ca Mg Ca Mg Mg Ca Mg Mg Ca Ca Ca Ca Mg, ×1, 12.32, +12.2
Mg Mg Mg Mg Ca Ca Ca Ca Mg Mg Ca Mg Ca Ca Ca Ca Ca Mg, ×1, 12.32, +13.6
Ca Mg Mg Mg Ca Ca Ca Ca Ca Mg Mg Mg Mg Ca Ca Ca Ca Mg, ×1, 12.23, +15.0
Mg Mg Mg Ca Ca Ca Mg Ca Ca Mg Ca Mg Mg Ca Ca Ca Ca Mg, ×1, 12.35, +18.9
Mg Ca Mg Mg Ca Ca Ca Ca Mg Mg Ca Mg Mg Mg Ca Ca Ca Ca, ×1, 12.23, +19.8
Mg Mg Mg Ca Ca Ca Ca Ca Mg Mg Ca Mg Mg Ca Ca Mg Ca Ca, ×1, 12.42, +14.2
Mg Mg Ca Mg Ca Ca Ca Ca Mg Mg Ca Mg Mg Ca Ca Mg Ca Ca, ×1, 12.26, +15.6
Mg Mg Ca Mg Ca Ca Mg Ca Ca Mg Ca Mg Mg Ca Ca Ca Ca Mg, ×1, 12.29, +19.4
Mg Mg Mg Mg Ca Ca Ca Ca Mg Mg Ca Ca Mg Ca Ca Mg Ca Ca, ×1, 12.30, +15.5
Mg Ca Mg Mg Ca Ca Ca Ca Ca Mg Ca Mg Mg Ca Mg Ca Ca Mg, ×1, 12.28, +13.8
Mg Ca Mg Mg Ca Ca Ca Ca Ca Mg Mg Mg Mg Ca Ca Mg Ca Ca, ×1, 12.38, +12.9
Mg Mg Mg Mg Ca Ca Mg Ca Ca Mg Ca Ca Mg Ca Ca Ca Ca Mg, ×1, 12.28, +15.6
Mg Ca Mg Mg Ca Ca Mg Ca Mg Mg Ca Mg Ca Ca Ca Ca Ca Mg, ×1, 12.39, +15.2

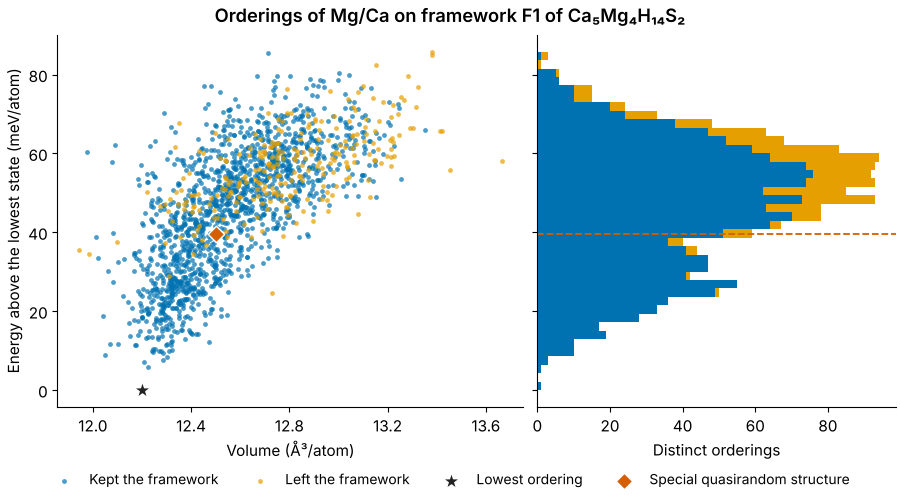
A sample of 1,680 orderings of Mg/Ca in the 50-atom cell of framework F1, weighted towards low energies, lies from 0.0 to +85.8 meV/atom once relaxed. The special quasirandom structure lies at +39.5. In 263 the atoms left the framework.
